# The orderings of Ca2Mn2Al6Fe5HgO20 on framework F3

The nominal charges in Ca2Mn2Al6Fe5HgO20 are Ca +2, Mn +3, Al +3, Fe +2, Hg +2 and O -2. This lists ways in which its elements can be arranged on one framework, each relaxed, atoms and cell together. These energies come from a learned interatomic potential, not from DFT, and are for static structures at zero pressure.

Framework F3 was taken from state S687. In its cell of 36 atoms, Ca, Fe and Hg share sites, which gives 168 arrangements. With the shared sites taken as alike it has space group Cm, and 2 symmetry operations map the cell on itself. Symmetry leaves 168 distinct ones, and all were relaxed. In 40 the atoms left the framework as they relaxed.

The mean cell, in Å and degrees: a 5.992, b 8.576, c 9.368, α 111.3, β 109.1, γ 89.5
Its other atoms, in fractional coordinates:
Mn 0.792 0.640 0.579
Mn 0.286 0.623 0.568
Al 0.906 0.697 0.307
Al 0.206 0.033 0.916
Al 0.102 0.357 0.702
Al 0.398 0.697 0.307
Al 0.708 0.033 0.916
Al 0.606 0.358 0.702
O 0.153 0.849 0.311
O 0.008 0.791 0.534
O 0.292 0.590 0.081
O 0.656 0.531 0.310
O 0.285 0.229 0.066
O 0.063 0.519 0.643
O 0.012 0.169 0.541
O 0.242 0.898 0.012
O 0.901 0.013 0.808
O 0.910 0.375 0.813
O 0.649 0.837 0.304
O 0.527 0.792 0.534
O 0.785 0.590 0.081
O 0.158 0.556 0.315
O 0.781 0.228 0.067
O 0.586 0.523 0.648
O 0.534 0.168 0.543
O 0.771 0.896 0.012
O 0.404 0.001 0.812
O 0.403 0.362 0.800
The shared sites:
1 0.772 0.984 0.554
2 0.972 0.689 0.952
3 0.040 0.396 0.076
4 0.679 0.247 0.344
5 0.279 0.996 0.569
6 0.516 0.761 0.039
7 0.528 0.408 0.057
8 0.114 0.035 0.225

Each line gives the elements on the shared sites in that order, the space group before relaxing if it isn't P1, the number of arrangements that symmetry makes the same as this one, the relaxed volume in Å³/atom, and the energy in meV per atom above the lowest state of Ca2Mn2Al6Fe5HgO20 that the search found. These are the 100 lowest of the 168, in no order.

Ca Fe Fe Hg Fe Ca Fe Fe, ×1, 12.06, +109.8
Fe Ca Fe Ca Hg Fe Fe Fe, ×1, 11.58, +144.6
Fe Fe Fe Hg Ca Fe Fe Ca, ×1, 11.89, +86.5
Fe Hg Ca Fe Fe Fe Fe Ca, ×1, 11.80, +140.5
Fe Fe Ca Hg Fe Ca Fe Fe, ×1, 11.93, +110.2
Fe Fe Fe Fe Fe Ca Ca Hg, Cm, ×1, 12.23, +93.7, left the framework
Fe Ca Fe Fe Ca Fe Fe Hg, Cm, ×1, 11.75, +116.5
Fe Ca Fe Ca Fe Hg Fe Fe, ×1, 11.54, +146.9
Ca Fe Ca Fe Fe Fe Fe Hg, Cm, ×1, 11.90, +132.0, left the framework
Ca Fe Fe Hg Fe Fe Ca Fe, ×1, 11.99, +123.9, left the framework
Hg Ca Fe Fe Ca Fe Fe Fe, ×1, 11.53, +141.2, left the framework
Fe Fe Ca Fe Fe Fe Hg Ca, Cm, ×1, 11.80, +127.3, left the framework
Fe Ca Fe Hg Fe Fe Fe Ca, ×1, 11.68, +46.1
Fe Fe Ca Hg Fe Fe Ca Fe, ×1, 12.00, +124.5, left the framework
Ca Fe Fe Fe Hg Fe Fe Ca, ×1, 11.34, +143.4
Fe Fe Ca Fe Hg Fe Fe Ca, ×1, 11.27, +103.5, left the framework
Fe Fe Fe Ca Ca Fe Hg Fe, Cm, ×1, 11.81, +145.1
Fe Ca Fe Fe Hg Fe Ca Fe, ×1, 11.78, +134.2, left the framework
Fe Fe Hg Ca Fe Fe Ca Fe, Cm, ×1, 11.54, +137.5, left the framework
Fe Fe Fe Ca Fe Ca Fe Hg, Cm, ×1, 11.67, +67.0
Fe Fe Hg Ca Fe Ca Fe Fe, Cm, ×1, 11.68, +46.1, left the framework
Fe Fe Ca Fe Fe Hg Fe Ca, ×1, 11.74, +135.2, left the framework
Fe Fe Fe Ca Fe Fe Ca Hg, Cm, ×1, 11.88, +86.8
Hg Fe Fe Ca Fe Ca Fe Fe, ×1, 11.33, +129.9
Fe Ca Fe Ca Fe Fe Hg Fe, Cm, ×1, 11.64, +142.7
Fe Fe Hg Ca Fe Fe Fe Ca, Cm, ×1, 11.48, +120.0
Fe Ca Fe Fe Hg Fe Fe Ca, ×1, 11.23, +144.3
Ca Hg Fe Ca Fe Fe Fe Fe, ×1, 12.00, +92.5
Ca Fe Fe Fe Hg Fe Ca Fe, ×1, 12.03, +139.0, left the framework
Hg Fe Fe Ca Fe Fe Fe Ca, ×1, 11.37, +133.3
Ca Fe Fe Ca Fe Fe Hg Fe, Cm, ×1, 11.24, +125.8, left the framework
Ca Fe Fe Fe Hg Ca Fe Fe, ×1, 11.42, +121.8
Fe Fe Ca Ca Fe Fe Hg Fe, Cm, ×1, 11.56, +142.0
Fe Ca Fe Fe Fe Hg Fe Ca, ×1, 11.42, +147.2
Fe Fe Ca Fe Ca Fe Fe Hg, Cm, ×1, 12.06, +98.3, left the framework
Ca Fe Fe Fe Ca Fe Fe Hg, Cm, ×1, 11.89, +116.8, left the framework
Hg Fe Fe Fe Fe Fe Ca Ca, ×1, 11.77, +147.0
Fe Ca Fe Hg Fe Ca Fe Fe, ×1, 12.00, +64.3
Fe Fe Fe Hg Ca Fe Ca Fe, ×1, 12.48, +112.7
Fe Fe Ca Hg Fe Fe Fe Ca, ×1, 11.92, +94.8
Fe Ca Fe Fe Fe Fe Hg Ca, Cm, ×1, 11.43, +142.2
Fe Ca Fe Hg Fe Fe Ca Fe, ×1, 12.10, +101.7
Hg Fe Fe Fe Fe Ca Fe Ca, ×1, 11.74, +116.7, left the framework
Fe Fe Fe Hg Ca Ca Fe Fe, ×1, 12.16, +99.4
Ca Fe Fe Hg Fe Fe Fe Ca, ×1, 11.82, +88.0
Ca Fe Fe Ca Fe Hg Fe Fe, ×1, 11.71, +140.8
Ca Ca Fe Fe Fe Fe Fe Hg, Cm, ×1, 11.84, +129.8
Fe Fe Hg Fe Fe Ca Fe Ca, Cm, ×1, 11.39, +145.9
Fe Ca Ca Fe Fe Fe Fe Hg, Cm, ×1, 12.28, +102.3, left the framework
Fe Fe Ca Ca Fe Hg Fe Fe, ×1, 11.47, +130.7
Fe Hg Fe Ca Fe Ca Fe Fe, ×1, 11.93, +48.8, left the framework
Fe Fe Hg Ca Ca Fe Fe Fe, Cm, ×1, 11.93, +87.2, left the framework
Fe Ca Fe Ca Fe Fe Fe Hg, Cm, ×1, 11.84, +51.6, left the framework
Fe Ca Hg Ca Fe Fe Fe Fe, Cm, ×1, 11.65, +146.3
Fe Fe Fe Ca Ca Fe Fe Hg, Cm, ×1, 11.90, +72.0
Fe Fe Fe Ca Fe Ca Hg Fe, Cm, ×1, 11.56, +128.5
Hg Ca Fe Ca Fe Fe Fe Fe, ×1, 11.23, +123.6
Fe Hg Fe Ca Fe Fe Ca Fe, ×1, 11.99, +84.1, left the framework
Ca Fe Ca Fe Hg Fe Fe Fe, ×1, 11.67, +146.0
Fe Ca Ca Hg Fe Fe Fe Fe, ×1, 12.10, +85.4
Fe Fe Fe Hg Fe Fe Ca Ca, ×1, 11.81, +87.5
Hg Ca Fe Fe Fe Ca Fe Fe, ×1, 11.39, +137.4
Fe Fe Fe Ca Hg Ca Fe Fe, ×1, 11.55, +146.5
Ca Ca Fe Hg Fe Fe Fe Fe, ×1, 12.07, +93.7
Fe Fe Fe Fe Ca Ca Fe Hg, Cm, ×1, 11.68, +123.0, left the framework
Fe Fe Hg Fe Ca Fe Ca Fe, Cm, ×1, 11.62, +134.3, left the framework
Fe Fe Fe Ca Fe Hg Ca Fe, ×1, 11.78, +137.3
Fe Ca Fe Fe Fe Fe Ca Hg, Cm, ×1, 12.00, +133.0, left the framework
Fe Ca Hg Fe Fe Fe Ca Fe, Cm, ×1, 11.53, +142.2, left the framework
Fe Fe Fe Fe Ca Fe Ca Hg, Cm, ×1, 11.97, +138.1
Fe Fe Hg Fe Ca Ca Fe Fe, Cm, ×1, 12.20, +104.0, left the framework
Fe Ca Fe Fe Fe Ca Fe Hg, Cm, ×1, 11.71, +140.8
Ca Fe Hg Fe Fe Fe Fe Ca, Cm, ×1, 11.52, +134.0
Ca Fe Fe Hg Ca Fe Fe Fe, ×1, 12.26, +123.8
Hg Ca Fe Fe Fe Fe Ca Fe, ×1, 11.68, +142.2
Fe Fe Fe Hg Fe Ca Fe Ca, ×1, 11.81, +80.5
Hg Fe Fe Fe Ca Ca Fe Fe, ×1, 11.40, +135.9, left the framework
Fe Fe Fe Ca Hg Fe Ca Fe, ×1, 11.68, +137.3
Fe Fe Ca Hg Ca Fe Fe Fe, ×1, 12.17, +115.9, left the framework
Fe Fe Ca Fe Fe Fe Ca Hg, Cm, ×1, 11.45, +143.4
Fe Fe Hg Fe Ca Fe Fe Ca, Cm, ×1, 11.43, +129.1, left the framework
Fe Fe Fe Ca Fe Hg Fe Ca, ×1, 11.24, +127.5
Ca Fe Fe Fe Fe Fe Ca Hg, Cm, ×1, 11.34, +141.8
Ca Fe Ca Hg Fe Fe Fe Fe, ×1, 12.09, +125.4, left the framework
Fe Hg Fe Fe Fe Ca Fe Ca, ×1, 11.41, +146.8
Fe Ca Fe Hg Ca Fe Fe Fe, ×1, 12.12, +92.1
Fe Fe Fe Ca Hg Fe Fe Ca, ×1, 11.38, +136.4
Hg Ca Fe Fe Fe Fe Fe Ca, ×1, 11.54, +133.0
Fe Hg Fe Fe Fe Fe Ca Ca, ×1, 11.69, +129.0
Fe Fe Fe Hg Fe Ca Ca Fe, ×1, 12.11, +111.4
Fe Fe Ca Fe Fe Ca Fe Hg, Cm, ×1, 12.11, +94.5, left the framework
Fe Ca Hg Fe Fe Fe Fe Ca, Cm, ×1, 11.53, +143.6
Ca Fe Fe Fe Fe Ca Fe Hg, Cm, ×1, 12.11, +110.2, left the framework
Ca Fe Fe Ca Fe Fe Fe Hg, Cm, ×1, 11.81, +99.5
Fe Fe Ca Ca Fe Fe Fe Hg, Cm, ×1, 11.85, +89.6
Fe Hg Fe Ca Fe Fe Fe Ca, ×1, 11.63, +51.0
Hg Fe Ca Ca Fe Fe Fe Fe, ×1, 11.65, +142.3
Ca Ca Fe Fe Hg Fe Fe Fe, ×1, 11.56, +113.7
Fe Fe Fe Fe Hg Fe Ca Ca, ×1, 11.71, +140.1
Ca Fe Hg Ca Fe Fe Fe Fe, Cm, ×1, 11.47, +131.3

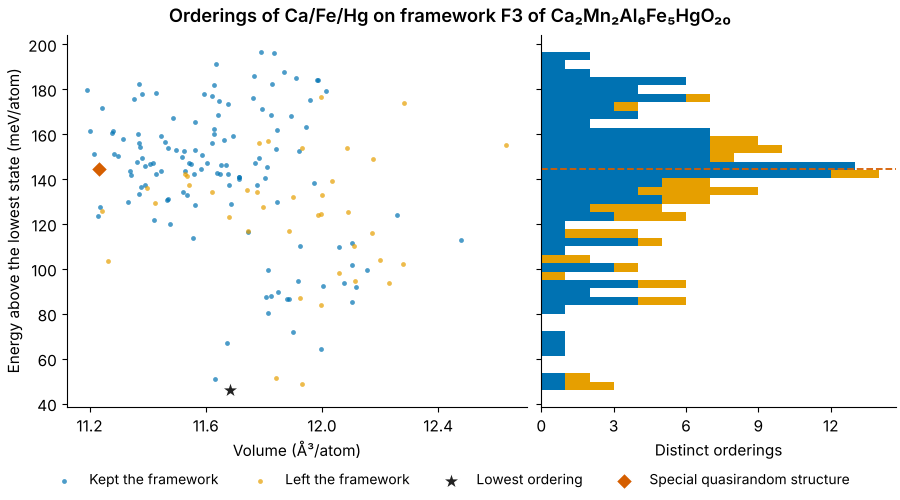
The 168 distinct orderings of Ca/Fe/Hg in the 36-atom cell of framework F3 lie from +46.1 to +196.7 meV/atom once relaxed. The special quasirandom structure lies at +144.3. The mean over all arrangements is +137.4. In 40 the atoms left the framework.
